# Raman spectra of a single crystal: Mg3Ga2B4O12, polymorph F2

The nominal charges in Mg3Ga2B4O12 are Mg +2, Ga +3, B +3 and O -2.

The state of this polymorph that was run is F2-1.

The modes are from r²SCAN+rVV10, and the response to a field from r²SCAN, in our DFT code.

A single crystal shows a mode's Raman tensor entry by entry. With the laser polarised along i and the analyser along j, a line's area goes as the square of the entry ij, summed over a degenerate mode's partners, times (ν₀ − ν)⁴ (n + 1)/ν, as in a powder. The tensors are those calculated for the Raman spectrum, in the Cartesian axes of the relaxed cell, and are printed in its log.

The largest area is that of the mode at 388 cm⁻¹ (A) in the geometry zz, where the squared entry is 0.2253 Å⁴/amu. With that as 100, at 532 nm and 300 K, the areas are:

| cm⁻¹ | Symmetry | xx | yy | zz | yz | xz | xy |
| --- | --- | --- | --- | --- | --- | --- | --- |
| 127.3 | A | 0.3 | 0.5 | 0.0 | 0.0 | 0.0 | 0.1 |
| 127.7 | A | 0.1 | 0.1 | 0.0 | 0.0 | 0.0 | 0.6 |
| 141.6 | A | 38.1 | 21.9 | 0.2 | 0.1 | 0.1 | 0.1 |
| 144.0 | A | 0.5 | 0.6 | 0.1 | 0.1 | 0.0 | 27.3 |
| 160.5 | A | 0.5 | 0.0 | 0.6 | 0.0 | 0.2 | 1.8 |
| 161.6 | A | 0.6 | 0.9 | 0.0 | 3.2 | 0.5 | 1.7 |
| 165.0 | A | 0.0 | 2.5 | 0.0 | 0.4 | 0.2 | 1.2 |
| 167.5 | A | 4.1 | 9.4 | 0.5 | 1.6 | 0.1 | 0.9 |
| 171.2 | A | 0.0 | 0.2 | 1.2 | 0.1 | 0.2 | 1.8 |
| 173.0 | A | 3.7 | 12.0 | 1.1 | 0.0 | 0.0 | 0.1 |
| 176.6 | A | 0.3 | 0.0 | 0.4 | 0.0 | 0.1 | 4.9 |
| 182.3 | A | 0.5 | 0.2 | 3.6 | 0.0 | 0.0 | 0.6 |
| 186.2 | A | 0.8 | 0.1 | 1.7 | 0.1 | 0.1 | 0.3 |
| 186.8 | A | 1.9 | 0.7 | 0.2 | 0.0 | 0.0 | 0.2 |
| 188.9 | A | 0.5 | 1.3 | 1.1 | 0.1 | 0.0 | 0.0 |
| 203.8 | A | 1.0 | 3.4 | 0.0 | 0.0 | 0.0 | 1.7 |
| 208.0 | A | 0.3 | 0.2 | 0.0 | 0.0 | 0.3 | 1.4 |
| 209.8 | A | 0.0 | 0.0 | 0.8 | 0.6 | 0.0 | 3.9 |
| 213.3 | A | 3.5 | 1.7 | 7.5 | 0.7 | 0.0 | 0.4 |
| 218.8 | A | 4.5 | 8.6 | 9.9 | 1.4 | 0.3 | 1.0 |
| 223.3 | A | 5.7 | 2.2 | 0.1 | 0.0 | 0.6 | 3.6 |
| 226.7 | A | 0.4 | 0.0 | 22.5 | 0.5 | 0.6 | 2.7 |
| 229.4 | A | 1.4 | 0.4 | 0.1 | 0.1 | 0.6 | 0.1 |
| 232.3 | A | 18.8 | 0.4 | 1.3 | 0.1 | 0.2 | 0.2 |
| 232.6 | A | 9.5 | 11.6 | 0.7 | 0.1 | 0.1 | 0.0 |
| 235.1 | A | 3.5 | 2.3 | 0.0 | 0.1 | 0.1 | 0.1 |
| 237.7 | A | 5.2 | 1.1 | 0.3 | 0.2 | 0.1 | 0.0 |
| 240.8 | A | 1.6 | 1.1 | 1.0 | 0.6 | 0.7 | 0.9 |
| 245.4 | A | 0.9 | 0.1 | 1.4 | 3.5 | 2.2 | 2.3 |
| 247.5 | A | 0.1 | 0.3 | 0.1 | 1.2 | 1.7 | 0.5 |
| 250.9 | A | 0.0 | 1.8 | 2.7 | 2.5 | 0.0 | 1.9 |
| 252.8 | A | 3.4 | 5.2 | 2.2 | 0.1 | 5.5 | 0.1 |
| 256.6 | A | 5.8 | 8.5 | 0.1 | 2.5 | 3.1 | 2.1 |
| 257.8 | A | 1.4 | 0.1 | 0.4 | 6.1 | 0.1 | 13.0 |
| 259.2 | A | 1.3 | 2.2 | 0.1 | 0.3 | 5.8 | 4.0 |
| 263.7 | A | 1.9 | 0.4 | 0.2 | 0.0 | 0.9 | 10.4 |
| 265.1 | A | 6.7 | 18.7 | 1.5 | 2.3 | 1.1 | 0.3 |
| 272.9 | A | 1.0 | 4.3 | 7.3 | 1.5 | 0.7 | 0.1 |
| 273.2 | A | 4.1 | 0.1 | 0.5 | 0.2 | 0.2 | 1.0 |
| 278.2 | A | 8.4 | 0.2 | 0.0 | 1.8 | 0.5 | 7.5 |
| 279.2 | A | 3.6 | 0.8 | 0.9 | 3.4 | 0.6 | 3.7 |
| 283.1 | A | 4.0 | 13.5 | 4.0 | 0.1 | 2.6 | 3.3 |
| 288.7 | A | 7.8 | 3.4 | 0.1 | 0.1 | 0.0 | 0.0 |
| 290.5 | A | 0.0 | 0.0 | 0.6 | 0.2 | 0.5 | 0.0 |
| 293.8 | A | 0.7 | 1.1 | 0.9 | 0.1 | 1.1 | 2.6 |
| 299.6 | A | 1.5 | 2.5 | 0.0 | 3.9 | 0.1 | 2.2 |
| 301.4 | A | 0.9 | 5.6 | 0.0 | 0.0 | 0.4 | 2.7 |
| 302.9 | A | 4.3 | 2.7 | 0.0 | 0.2 | 0.6 | 1.3 |
| 304.6 | A | 10.6 | 2.5 | 0.2 | 0.0 | 0.0 | 1.1 |
| 305.4 | A | 3.1 | 1.5 | 0.3 | 0.2 | 0.2 | 1.2 |
| 307.3 | A | 23.1 | 20.3 | 12.3 | 0.7 | 0.6 | 1.0 |
| 309.1 | A | 4.2 | 0.1 | 1.2 | 0.8 | 0.1 | 0.5 |
| 318.7 | A | 0.4 | 1.3 | 2.1 | 3.1 | 6.2 | 0.9 |
| 319.9 | A | 17.0 | 2.2 | 7.9 | 5.8 | 3.8 | 0.4 |
| 324.6 | A | 0.6 | 0.5 | 0.1 | 0.1 | 0.0 | 0.3 |
| 324.7 | A | 5.2 | 4.5 | 14.5 | 0.0 | 0.1 | 0.4 |
| 330.0 | A | 1.6 | 12.0 | 0.0 | 0.1 | 0.3 | 0.2 |
| 333.2 | A | 5.1 | 0.7 | 0.2 | 0.1 | 0.1 | 0.0 |
| 333.7 | A | 1.2 | 6.1 | 0.1 | 0.1 | 0.2 | 0.8 |
| 336.3 | A | 0.0 | 11.9 | 3.0 | 0.1 | 0.2 | 0.1 |
| 336.9 | A | 1.8 | 15.4 | 8.4 | 0.2 | 0.0 | 0.3 |
| 338.4 | A | 6.5 | 10.0 | 0.2 | 0.3 | 0.1 | 3.5 |
| 340.6 | A | 0.6 | 0.0 | 0.1 | 1.5 | 0.1 | 0.0 |
| 341.9 | A | 4.7 | 0.0 | 3.8 | 0.1 | 0.2 | 0.1 |
| 346.3 | A | 0.3 | 0.3 | 9.9 | 0.1 | 1.2 | 1.8 |
| 352.9 | A | 0.2 | 1.9 | 0.0 | 0.1 | 0.1 | 0.0 |
| 354.7 | A | 1.2 | 1.5 | 8.9 | 0.0 | 0.0 | 0.0 |
| 360.7 | A | 0.9 | 5.6 | 1.1 | 1.0 | 0.0 | 0.6 |
| 361.5 | A | 0.3 | 0.6 | 0.1 | 0.1 | 0.1 | 0.1 |
| 364.6 | A | 0.2 | 1.4 | 2.1 | 1.5 | 1.1 | 0.4 |
| 366.4 | A | 5.3 | 3.8 | 12.1 | 0.1 | 1.2 | 0.2 |
| 367.9 | A | 1.6 | 3.9 | 1.9 | 0.1 | 0.1 | 0.0 |
| 369.9 | A | 2.9 | 2.8 | 6.0 | 1.4 | 0.7 | 0.2 |
| 371.6 | A | 1.0 | 0.5 | 0.1 | 0.1 | 0.0 | 0.3 |
| 375.8 | A | 0.1 | 2.9 | 3.1 | 3.7 | 0.4 | 1.3 |
| 378.7 | A | 6.3 | 0.1 | 2.1 | 1.3 | 0.3 | 1.8 |
| 384.1 | A | 3.7 | 0.0 | 2.3 | 0.1 | 5.9 | 1.2 |
| 387.0 | A | 0.3 | 8.5 | 2.7 | 4.7 | 0.1 | 1.8 |
| 387.9 | A | 60.5 | 65.3 | 100.0 | 0.0 | 0.1 | 0.0 |
| 394.0 | A | 12.5 | 3.8 | 9.3 | 12.3 | 1.8 | 5.3 |
| 395.3 | A | 6.2 | 0.7 | 4.2 | 0.4 | 9.8 | 5.5 |
| 398.4 | A | 2.0 | 0.2 | 0.9 | 0.3 | 0.0 | 0.8 |
| 402.8 | A | 1.0 | 19.9 | 2.4 | 2.8 | 0.3 | 1.0 |
| 404.8 | A | 8.8 | 8.8 | 0.5 | 3.5 | 10.4 | 0.1 |
| 406.9 | A | 2.2 | 1.3 | 4.2 | 0.0 | 0.0 | 0.2 |
| 410.6 | A | 7.0 | 5.7 | 8.7 | 1.9 | 1.1 | 1.4 |
| 412.2 | A | 8.6 | 4.8 | 2.1 | 0.9 | 0.3 | 0.1 |
| 415.8 | A | 2.4 | 7.5 | 4.1 | 0.0 | 0.7 | 0.5 |
| 418.7 | A | 1.4 | 0.5 | 0.9 | 0.4 | 0.0 | 0.0 |
| 421.7 | A | 1.0 | 0.5 | 0.1 | 0.1 | 0.0 | 0.0 |
| 422.2 | A | 3.2 | 2.5 | 1.4 | 0.0 | 3.5 | 0.0 |
| 422.4 | A | 0.0 | 1.1 | 0.2 | 1.0 | 0.0 | 0.3 |
| 428.2 | A | 0.2 | 0.8 | 1.7 | 1.4 | 0.6 | 1.4 |
| 431.4 | A | 0.2 | 3.9 | 0.0 | 0.2 | 0.2 | 0.4 |
| 438.5 | A | 0.0 | 0.2 | 0.1 | 0.0 | 3.6 | 0.8 |
| 440.9 | A | 0.0 | 2.1 | 0.1 | 1.5 | 0.0 | 0.5 |
| 446.3 | A | 2.9 | 0.1 | 0.2 | 0.6 | 0.0 | 0.1 |
| 448.1 | A | 2.1 | 0.4 | 1.9 | 0.1 | 0.0 | 0.1 |
| 448.7 | A | 0.0 | 0.0 | 0.0 | 0.8 | 0.1 | 0.0 |
| 450.2 | A | 0.1 | 1.0 | 0.1 | 0.0 | 0.0 | 0.1 |
| 454.0 | A | 8.2 | 2.8 | 14.6 | 0.0 | 0.0 | 0.0 |
| 455.5 | A | 3.3 | 0.1 | 0.5 | 0.0 | 0.0 | 0.0 |
| 457.4 | A | 18.7 | 21.8 | 28.9 | 0.0 | 0.0 | 0.0 |
| 458.6 | A | 0.1 | 0.0 | 3.3 | 0.2 | 0.0 | 0.1 |
| 461.6 | A | 1.0 | 2.2 | 1.0 | 0.2 | 0.0 | 0.0 |
| 463.9 | A | 17.9 | 14.3 | 16.8 | 0.2 | 0.0 | 0.0 |
| 465.9 | A | 0.2 | 0.1 | 0.6 | 0.0 | 0.0 | 0.2 |
| 468.0 | A | 0.1 | 0.0 | 0.0 | 0.0 | 0.0 | 0.1 |
| 471.6 | A | 13.1 | 15.0 | 18.0 | 0.0 | 0.3 | 0.0 |
| 479.6 | A | 9.3 | 10.6 | 22.1 | 0.0 | 0.0 | 0.0 |
| 501.9 | A | 5.9 | 5.7 | 18.8 | 0.0 | 0.0 | 0.0 |
| 507.4 | A | 0.9 | 2.2 | 0.7 | 0.1 | 0.0 | 0.0 |
| 508.3 | A | 0.1 | 0.0 | 0.0 | 0.4 | 3.5 | 4.4 |
| 510.9 | A | 26.5 | 25.3 | 15.5 | 0.0 | 0.0 | 0.1 |
| 628.1 | A | 0.0 | 0.3 | 0.0 | 0.1 | 0.1 | 0.0 |
| 632.3 | A | 0.0 | 0.0 | 0.1 | 0.1 | 0.0 | 0.1 |
| 637.2 | A | 6.8 | 6.4 | 0.9 | 0.0 | 0.0 | 0.1 |
| 641.3 | A | 0.0 | 0.7 | 0.1 | 0.0 | 0.0 | 0.0 |
| 645.4 | A | 23.8 | 15.7 | 4.4 | 0.0 | 0.1 | 0.0 |
| 647.1 | A | 22.3 | 26.1 | 11.9 | 0.5 | 0.1 | 0.1 |
| 649.8 | A | 10.6 | 3.4 | 3.4 | 0.2 | 0.2 | 0.0 |
| 651.4 | A | 4.1 | 4.6 | 1.3 | 0.3 | 0.0 | 0.1 |
| 654.0 | A | 3.3 | 7.2 | 1.6 | 0.2 | 0.0 | 0.0 |
| 658.9 | A | 14.6 | 11.0 | 13.1 | 0.2 | 0.3 | 0.0 |
| 662.4 | A | 0.3 | 0.2 | 0.0 | 0.0 | 1.1 | 0.1 |
| 663.7 | A | 3.3 | 2.3 | 0.7 | 0.8 | 0.1 | 0.4 |
| 664.5 | A | 2.4 | 1.7 | 1.4 | 0.0 | 0.8 | 0.0 |
| 666.6 | A | 75.5 | 57.3 | 32.6 | 0.2 | 0.1 | 0.0 |
| 668.3 | A | 17.5 | 27.0 | 7.7 | 0.0 | 0.0 | 0.4 |
| 669.6 | A | 51.6 | 32.3 | 19.1 | 0.3 | 0.6 | 0.0 |
| 671.7 | A | 0.2 | 4.4 | 0.6 | 0.1 | 0.7 | 0.1 |
| 672.8 | A | 0.8 | 7.4 | 1.5 | 0.0 | 0.0 | 0.8 |
| 673.1 | A | 1.1 | 7.7 | 2.2 | 0.3 | 1.5 | 0.1 |
| 675.6 | A | 10.9 | 2.7 | 2.8 | 0.5 | 0.2 | 1.1 |
| 677.4 | A | 3.4 | 1.0 | 0.0 | 0.4 | 0.3 | 0.0 |
| 680.7 | A | 1.2 | 5.1 | 1.0 | 2.3 | 0.6 | 3.3 |
| 689.1 | A | 0.9 | 0.2 | 0.2 | 0.6 | 0.0 | 0.0 |
| 692.4 | A | 0.1 | 0.0 | 0.0 | 0.0 | 0.3 | 0.1 |
| 700.7 | A | 0.5 | 0.5 | 0.6 | 0.0 | 0.0 | 0.0 |
| 706.3 | A | 0.0 | 0.2 | 0.0 | 0.0 | 0.1 | 0.0 |
| 706.6 | A | 0.2 | 0.1 | 0.0 | 0.1 | 2.5 | 0.1 |
| 727.2 | A | 0.0 | 0.1 | 0.0 | 0.1 | 0.3 | 0.0 |
| 728.7 | A | 0.4 | 0.3 | 0.0 | 0.4 | 0.1 | 0.0 |
| 736.5 | A | 0.2 | 0.1 | 0.0 | 0.3 | 0.2 | 0.0 |
| 737.6 | A | 0.0 | 0.0 | 0.0 | 0.2 | 0.3 | 0.0 |
| 756.1 | A | 2.8 | 3.0 | 1.1 | 0.0 | 0.0 | 0.0 |
| 784.2 | A | 11.0 | 11.0 | 1.5 | 0.0 | 0.0 | 0.0 |
| 785.4 | A | 0.3 | 0.2 | 0.0 | 3.8 | 0.1 | 0.3 |
| 785.8 | A | 0.0 | 0.0 | 0.0 | 0.0 | 0.0 | 0.0 |
| 810.8 | A | 0.0 | 0.0 | 0.8 | 0.0 | 0.0 | 0.0 |
| 918.0 | A | 1.0 | 0.9 | 1.8 | 0.4 | 0.0 | 0.1 |
| 919.1 | A | 0.3 | 0.3 | 0.8 | 0.0 | 0.0 | 0.1 |
| 921.2 | A | 24.1 | 25.0 | 45.0 | 0.0 | 0.0 | 0.0 |
| 932.9 | A | 25.8 | 34.8 | 93.9 | 0.0 | 0.2 | 0.2 |
| 934.8 | A | 50.2 | 51.0 | 51.3 | 0.0 | 0.0 | 0.0 |
| 935.7 | A | 79.1 | 73.2 | 99.5 | 0.0 | 0.0 | 0.1 |
| 936.2 | A | 6.9 | 5.4 | 6.5 | 0.0 | 0.0 | 0.1 |
| 941.8 | A | 1.3 | 0.0 | 14.7 | 0.1 | 0.0 | 0.0 |
| 945.1 | A | 0.1 | 0.0 | 0.0 | 0.0 | 0.2 | 0.8 |
| 946.8 | A | 0.0 | 0.6 | 1.1 | 0.0 | 0.0 | 0.0 |
| 947.5 | A | 0.3 | 2.4 | 2.8 | 0.4 | 0.0 | 0.2 |
| 957.6 | A | 1.9 | 0.5 | 5.8 | 0.0 | 0.1 | 0.6 |
| 1167.3 | A | 1.7 | 3.4 | 0.0 | 0.8 | 8.0 | 0.2 |
| 1171.6 | A | 0.0 | 0.5 | 0.1 | 8.2 | 0.9 | 3.2 |
| 1189.8 | A | 0.4 | 1.6 | 0.1 | 2.0 | 0.3 | 1.1 |
| 1194.0 | A | 0.6 | 1.8 | 0.0 | 0.0 | 2.3 | 1.4 |
| 1206.2 | A | 0.8 | 2.6 | 0.0 | 7.4 | 15.4 | 0.1 |
| 1215.2 | A | 0.0 | 0.0 | 0.0 | 7.3 | 2.9 | 1.0 |
| 1216.4 | A | 4.4 | 1.2 | 0.0 | 1.9 | 3.3 | 0.1 |
| 1225.9 | A | 0.0 | 0.0 | 0.0 | 0.3 | 0.0 | 0.0 |
| 1227.9 | A | 0.0 | 0.7 | 0.0 | 8.7 | 2.8 | 0.0 |
| 1234.3 | A | 4.8 | 0.3 | 0.1 | 5.7 | 3.5 | 1.6 |
| 1262.1 | A | 0.1 | 12.8 | 1.8 | 0.0 | 0.0 | 0.0 |
| 1267.4 | A | 4.4 | 4.8 | 1.5 | 0.1 | 0.0 | 3.2 |
| 1272.2 | A | 9.4 | 4.8 | 2.3 | 0.8 | 0.0 | 0.2 |
| 1279.0 | A | 0.1 | 4.6 | 0.3 | 0.3 | 0.0 | 1.1 |
| 1303.1 | A | 0.3 | 1.9 | 0.1 | 0.5 | 0.0 | 1.0 |
| 1306.7 | A | 22.9 | 9.9 | 3.2 | 0.1 | 0.8 | 1.5 |
| 1311.9 | A | 4.1 | 0.6 | 0.0 | 0.2 | 1.6 | 0.7 |
| 1312.2 | A | 7.9 | 1.5 | 0.1 | 4.6 | 1.4 | 3.9 |
| 1320.4 | A | 4.8 | 0.0 | 0.0 | 0.9 | 0.0 | 0.0 |
| 1328.1 | A | 4.2 | 15.5 | 1.7 | 0.3 | 0.1 | 0.3 |
| 1360.0 | A | 31.2 | 11.0 | 3.8 | 0.3 | 6.7 | 6.7 |
| 1364.0 | A | 18.9 | 13.1 | 1.9 | 0.9 | 0.5 | 0.2 |
| 1368.1 | A | 3.4 | 12.2 | 0.2 | 1.0 | 3.0 | 3.5 |
| 1375.6 | A | 0.0 | 0.6 | 0.2 | 0.1 | 0.3 | 0.2 |

The polar modes' values are for transverse waves, and a geometry that makes a longitudinal or an oblique wave would shift them.

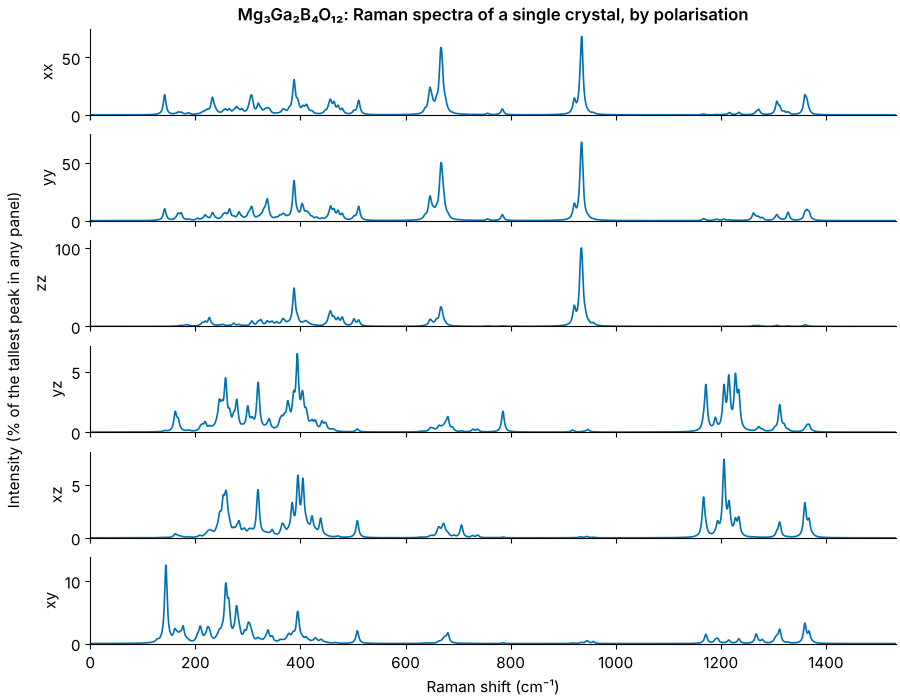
The Raman spectra of a single crystal of polymorph F2 of Mg3Ga2B4O12 at 532 nm and 300 K, with resonance left out. Each panel's two letters are the Cartesian axes along which the incoming and the scattered light are polarised, and each has its own scale. Lines are drawn 6 cm⁻¹ wide.
